# Raman spectrum: Na13Li5Cu4Ag2Cl24, polymorph F3

The nominal charges in Na13Li5Cu4Ag2Cl24 are Na +1, Li +1, Cu +1, Ag +1 and Cl -1.

The state of this polymorph that was run is F3-3.

## The Raman tensors

A vibration scatters light if it changes the polarisability. The modes are from r²SCAN+rVV10. Third-order perturbation theory in r²SCAN, in our DFT code, gives how a shift of each atom changes the cell's polarisability. It bounds its own error by the change between its k-meshes and by a sum rule.

It returned these slopes of the polarisability in Å², for a shift of each atom along each axis, and 0.615 Å² as the bound on any one's error. They were then made to sum to zero over the atoms, and averaged over the symmetry.

| Atom | Shift | xx | yy | zz | yz | xz | xy |
| --- | --- | --- | --- | --- | --- | --- | --- |
| Li1 | x | 0.2000 | -0.1016 | 0.2894 | 0.3722 | 0.6226 | -0.1647 |
| Li1 | y | -0.1886 | -0.3404 | -0.0377 | 0.3412 | 0.3317 | 0.0433 |
| Li1 | z | 0.4142 | 0.3143 | 0.9578 | 0.0394 | 0.1685 | 0.5152 |
| Li2 | x | -0.1452 | 0.0352 | -0.0350 | -0.1884 | -0.1732 | -0.0934 |
| Li2 | y | -0.2059 | 0.1105 | 0.1501 | 0.1489 | 0.1238 | -0.0952 |
| Li2 | z | 0.1320 | -0.0602 | 0.1057 | 0.0657 | 0.2809 | 0.2277 |
| Li3 | x | -0.0255 | 0.0465 | 0.0722 | -0.0509 | -0.2089 | 0.0887 |
| Li3 | y | 0.1474 | -0.2992 | 0.0582 | -0.1540 | -0.0390 | 0.2122 |
| Li3 | z | 0.0235 | -0.2144 | -0.0094 | 0.1062 | 0.3029 | -0.0286 |
| Li4 | x | 0.3384 | 0.2489 | 0.4479 | 0.0136 | 0.5091 | -0.0463 |
| Li4 | y | 0.0427 | 0.3131 | 0.2780 | 0.1065 | 0.4801 | -0.1177 |
| Li4 | z | 0.6069 | 0.2157 | 0.8800 | -0.1199 | 0.3092 | 0.3708 |
| Li5 | x | 0.0588 | -0.0473 | 0.3210 | -0.3724 | -0.1227 | 0.4852 |
| Li5 | y | 0.3011 | 0.7917 | 0.4068 | 0.0171 | -0.3155 | -0.0533 |
| Li5 | z | -0.1604 | -0.2669 | -0.1578 | 0.4023 | 0.3936 | -0.2946 |
| Na1 | x | -0.1455 | -0.2908 | -0.0223 | 0.1475 | -0.0518 | -0.0846 |
| Na1 | y | -0.0079 | -0.1323 | 0.0548 | 0.2087 | 0.1023 | -0.0159 |
| Na1 | z | -0.0807 | 0.2234 | -0.0261 | -0.1159 | -0.0484 | 0.0454 |
| Na2 | x | 0.0575 | -0.3269 | -0.0057 | -0.1194 | -0.1909 | 0.4825 |
| Na2 | y | 0.4788 | 0.0776 | -0.0010 | -0.0351 | -0.1263 | 0.0149 |
| Na2 | z | -0.2516 | 0.1041 | -0.2049 | -0.0681 | -0.2819 | -0.1017 |
| Na3 | x | 0.1599 | 0.1031 | 0.0922 | -0.0149 | 0.0317 | -0.1255 |
| Na3 | y | -0.0363 | 0.0429 | -0.1370 | -0.0826 | -0.1369 | -0.0395 |
| Na3 | z | -0.0270 | 0.0275 | -0.1244 | -0.1041 | -0.2179 | -0.1255 |
| Na4 | x | -0.3725 | -0.0357 | -0.0792 | 0.0344 | 0.2689 | -0.0942 |
| Na4 | y | -0.2470 | -0.0245 | -0.1907 | -0.0299 | -0.1330 | -0.0774 |
| Na4 | z | 0.4023 | -0.0617 | 0.0333 | -0.1002 | -0.2281 | -0.0258 |
| Na5 | x | -0.0015 | 0.1019 | -0.0273 | 0.0308 | -0.0648 | -0.0444 |
| Na5 | y | 0.1120 | 0.2984 | 0.0857 | 0.1381 | 0.1295 | -0.1274 |
| Na5 | z | 0.0356 | 0.2584 | 0.0704 | -0.0020 | -0.0882 | -0.0756 |
| Na6 | x | 0.1980 | 0.3932 | 0.0410 | 0.0095 | 0.0789 | -0.2212 |
| Na6 | y | -0.6369 | -0.8909 | -0.5176 | -0.0400 | -0.2803 | 0.3313 |
| Na6 | z | 0.2168 | 0.0798 | 0.2326 | -0.0656 | 0.1497 | -0.0747 |
| Na7 | x | -0.1598 | -0.0837 | -0.2001 | 0.0353 | -0.0711 | 0.0433 |
| Na7 | y | -0.0015 | -0.3982 | -0.0551 | 0.0754 | 0.1054 | 0.0291 |
| Na7 | z | 0.0754 | 0.1614 | 0.2573 | 0.0276 | 0.2300 | -0.1439 |
| Na8 | x | -0.4483 | -0.1055 | -0.3235 | 0.0726 | -0.2461 | 0.1545 |
| Na8 | y | 0.0694 | 0.0820 | -0.1770 | 0.0175 | -0.1027 | -0.1816 |
| Na8 | z | -0.0513 | -0.2172 | 0.0776 | -0.1967 | -0.0942 | 0.1767 |
| Na9 | x | -0.1659 | 0.1891 | -0.2741 | 0.0537 | -0.1930 | -0.1334 |
| Na9 | y | -0.0460 | -0.3862 | 0.0284 | -0.1112 | 0.0347 | 0.2516 |
| Na9 | z | -0.1233 | -0.1002 | -0.2258 | -0.0505 | -0.1661 | 0.0465 |
| Na10 | x | 0.2144 | 0.0418 | 0.1998 | -0.0385 | 0.0863 | 0.0014 |
| Na10 | y | -0.0533 | -0.1330 | 0.0892 | -0.0108 | 0.0650 | 0.0699 |
| Na10 | z | -0.0420 | -0.1120 | -0.4451 | 0.0607 | 0.1060 | -0.0482 |
| Na11 | x | 0.7835 | 0.3773 | 0.4316 | -0.0309 | 0.2890 | -0.2285 |
| Na11 | y | -0.0126 | -0.1131 | 0.0323 | -0.3173 | -0.1140 | 0.2061 |
| Na11 | z | -0.1707 | -0.3013 | -0.2944 | 0.0489 | 0.0414 | -0.0526 |
| Na12 | x | -0.0023 | 0.0275 | 0.0250 | 0.1062 | -0.0883 | -0.0146 |
| Na12 | y | 0.0342 | 0.1667 | 0.0300 | 0.1126 | 0.0653 | 0.0427 |
| Na12 | z | 0.0676 | 0.0843 | 0.2582 | 0.2545 | 0.0305 | -0.0555 |
| Na13 | x | -0.1103 | -0.1999 | -0.1202 | 0.0589 | 0.0235 | 0.0897 |
| Na13 | y | 0.1241 | 0.1451 | 0.0650 | -0.0490 | 0.0629 | -0.0913 |
| Na13 | z | -0.3458 | -0.3633 | -0.2590 | 0.0237 | -0.1148 | 0.2633 |
| Cl1 | x | 2.5924 | -1.4243 | 0.2230 | -1.4948 | 0.0463 | 0.5150 |
| Cl1 | y | -0.1266 | 0.9612 | -0.1635 | 0.7561 | -0.8537 | -0.4080 |
| Cl1 | z | 0.1215 | 0.5429 | 0.1696 | -0.5061 | -0.0062 | -0.5655 |
| Cl2 | x | 1.7335 | 0.4611 | 0.3714 | 0.8836 | 0.6979 | -0.4391 |
| Cl2 | y | -0.0950 | 1.2452 | -0.1481 | 0.2187 | 1.0485 | -0.1026 |
| Cl2 | z | -0.4489 | -0.4447 | -1.5081 | -0.6376 | -0.8559 | 0.8625 |
| Cl3 | x | 0.8779 | -1.0761 | 0.0888 | -0.6570 | -0.2026 | 0.5189 |
| Cl3 | y | 1.0255 | -0.3968 | -0.1823 | 0.3662 | 0.0351 | -0.8621 |
| Cl3 | z | 0.2077 | 0.3107 | -0.6877 | -0.8712 | 0.6878 | -0.4542 |
| Cl4 | x | -1.5088 | -1.3048 | -0.5720 | 0.6354 | 1.2935 | -0.8012 |
| Cl4 | y | -1.2386 | -1.1948 | -1.3036 | 1.4784 | 0.8778 | -0.9424 |
| Cl4 | z | 1.6477 | 2.0919 | 2.4762 | -0.6798 | -0.5028 | 0.7415 |
| Cl5 | x | 0.0294 | 1.6684 | 0.1400 | 0.5913 | -0.2348 | -0.4159 |
| Cl5 | y | -0.6192 | -1.2614 | 0.0608 | -0.4026 | 0.4821 | 1.0510 |
| Cl5 | z | -0.2263 | -0.2933 | 0.5277 | 0.3571 | -0.2688 | 0.4442 |
| Cl6 | x | -0.5075 | 0.7823 | -0.1684 | -0.2049 | 0.1711 | -0.3059 |
| Cl6 | y | 0.3395 | -0.7561 | -0.3549 | -0.3891 | 0.0979 | 0.3503 |
| Cl6 | z | -0.0307 | -0.2365 | 0.6058 | -0.6608 | -0.5356 | -0.0826 |
| Cl7 | x | 1.4458 | 0.4033 | 0.9542 | -0.7691 | 1.8944 | -0.2406 |
| Cl7 | y | -1.4948 | 1.3112 | 0.1860 | 0.4914 | -0.6591 | 0.1741 |
| Cl7 | z | 1.5612 | 0.3317 | 1.0088 | 0.5319 | 0.7673 | 0.0773 |
| Cl8 | x | 0.1868 | 0.0433 | 0.0607 | 0.0247 | -0.0369 | 0.0996 |
| Cl8 | y | 0.1798 | -0.1260 | 0.1005 | 0.0663 | 0.0927 | -0.1842 |
| Cl8 | z | -0.0588 | -0.0363 | 0.0247 | 0.1141 | 0.0484 | 0.0735 |
| Cl9 | x | 0.0804 | -0.1756 | -0.7723 | -0.1583 | -0.1863 | -0.2492 |
| Cl9 | y | -0.3133 | 0.3150 | -0.3416 | -0.0622 | -0.3575 | 0.2653 |
| Cl9 | z | -0.4313 | -0.3166 | -0.5280 | -0.2279 | -0.7656 | -0.1770 |
| Cl10 | x | -0.5733 | 0.1535 | -1.1682 | -1.2717 | -0.9595 | 0.3490 |
| Cl10 | y | -0.3356 | -1.0633 | -0.6946 | 0.3223 | -1.6893 | 0.7985 |
| Cl10 | z | 0.0980 | 0.9147 | 0.9701 | 0.0898 | -0.4009 | -1.3324 |
| Cl11 | x | 0.6221 | 0.7790 | -0.2312 | -0.3199 | -0.4921 | -0.8642 |
| Cl11 | y | -0.0735 | -1.2305 | -0.1180 | -0.1232 | 0.9922 | 0.3043 |
| Cl11 | z | -0.2260 | -1.3349 | 0.0900 | -0.5385 | 0.1746 | 0.2961 |
| Cl12 | x | 0.5577 | -1.8901 | 1.0672 | -0.2439 | 0.2484 | 0.8879 |
| Cl12 | y | 0.2477 | -1.2660 | -0.0788 | 1.1822 | -0.0517 | -1.0934 |
| Cl12 | z | -0.2657 | 1.2633 | -1.4097 | -0.0500 | 0.6976 | -0.7662 |
| Cl13 | x | -0.6945 | -0.7131 | 0.1593 | 1.1935 | -0.1454 | -0.2033 |
| Cl13 | y | -0.7336 | -0.7594 | -0.1237 | -0.3739 | 0.8747 | -0.1085 |
| Cl13 | z | -0.2516 | -1.0868 | -1.6850 | 0.1503 | -0.1014 | 1.5925 |
| Cl14 | x | -0.0845 | 0.0214 | -0.0781 | -0.0150 | -0.1340 | 0.0090 |
| Cl14 | y | 0.1064 | -0.0166 | 0.1660 | 0.2842 | -0.0469 | -0.0174 |
| Cl14 | z | -0.1396 | 0.3692 | -0.3601 | 0.0414 | -0.1049 | -0.0221 |
| Cl15 | x | -1.2267 | -0.4590 | -0.1306 | 0.2963 | -0.2512 | -0.0310 |
| Cl15 | y | -0.0446 | -0.6143 | -0.3766 | -0.8473 | 0.2883 | -0.3583 |
| Cl15 | z | -0.3404 | -0.6460 | -1.4374 | 0.0429 | 0.1622 | -0.3107 |
| Cl16 | x | -0.0616 | -0.0508 | -0.0042 | 0.0161 | -0.1686 | -0.0296 |
| Cl16 | y | -0.0312 | 0.0059 | 0.0420 | 0.0476 | 0.1403 | -0.0497 |
| Cl16 | z | -0.1938 | 0.1370 | -0.0348 | -0.0201 | 0.0664 | -0.0700 |
| Cl17 | x | -0.2727 | -0.1461 | -1.7643 | -0.8156 | -0.3534 | -0.4139 |
| Cl17 | y | -0.5626 | 0.4279 | -0.9599 | 0.1590 | -1.0028 | 0.0405 |
| Cl17 | z | -0.7015 | 0.0256 | -1.9641 | -0.7662 | -1.4556 | -0.7759 |
| Cl18 | x | -0.0792 | -0.0371 | -0.0362 | -0.1204 | -0.0115 | -0.1024 |
| Cl18 | y | -0.1603 | 0.1810 | -0.0923 | -0.2028 | -0.2063 | -0.0905 |
| Cl18 | z | -0.0506 | -0.1023 | 0.0625 | 0.1075 | 0.0808 | -0.1234 |
| Cl19 | x | 1.2924 | 0.3648 | 0.6175 | 0.7907 | -0.6244 | 0.4052 |
| Cl19 | y | 0.6509 | -1.2422 | -0.9361 | 0.5679 | 0.2825 | -0.2438 |
| Cl19 | z | -0.8091 | 1.0267 | 1.1418 | -0.1845 | 0.9093 | -0.1694 |
| Cl20 | x | 1.9444 | 0.8135 | 1.6835 | -0.5295 | -0.8338 | 0.4959 |
| Cl20 | y | 1.0025 | 2.1897 | 1.9622 | -0.6379 | -0.6715 | 0.2476 |
| Cl20 | z | -1.2309 | -1.3617 | -1.4973 | 1.4442 | 1.4089 | -0.6277 |
| Cl21 | x | -1.9746 | 0.5122 | -0.4438 | -0.2441 | 0.3399 | 0.1904 |
| Cl21 | y | 0.5045 | 1.0042 | 0.7748 | -0.6740 | -0.7303 | 0.3413 |
| Cl21 | z | 0.1479 | -0.9090 | 1.1846 | 0.6792 | -0.3352 | -0.5871 |
| Cl22 | x | 0.0758 | 0.7204 | -1.1683 | 0.5589 | -0.9453 | -0.6346 |
| Cl22 | y | -1.4712 | 0.2568 | -0.3449 | -1.3947 | 1.0351 | 1.4460 |
| Cl22 | z | 0.6071 | -0.7576 | 0.8127 | 0.3649 | -1.3375 | -0.0008 |
| Cl23 | x | -0.8309 | 0.2943 | 0.5284 | 0.6841 | 0.4913 | -0.5074 |
| Cl23 | y | 0.2980 | -0.5774 | 0.2847 | -0.5714 | 0.5233 | -0.8180 |
| Cl23 | z | 0.9327 | 0.3403 | -0.9033 | 0.2474 | 0.5576 | -0.1171 |
| Cl24 | x | -1.1782 | -0.5405 | 0.5636 | 0.3701 | 0.4813 | 0.2326 |
| Cl24 | y | 0.1532 | -0.5860 | 0.5076 | -0.4050 | 0.6390 | -0.2756 |
| Cl24 | z | 0.4315 | -0.5133 | -0.5922 | 0.2989 | 0.9255 | 0.3892 |
| Cu1 | x | -0.4353 | -0.2618 | -1.7884 | -0.4151 | -0.4050 | 0.4356 |
| Cu1 | y | 0.1326 | 0.6231 | -0.8847 | 0.0266 | -0.1122 | 0.5211 |
| Cu1 | z | -1.2957 | -1.2288 | 0.0318 | -0.5065 | -1.0519 | -0.5194 |
| Cu2 | x | -0.3090 | -0.8448 | 0.9920 | 0.3992 | -0.3389 | -0.1221 |
| Cu2 | y | 0.3954 | 0.4674 | 1.0256 | 0.6552 | -0.4981 | -0.8122 |
| Cu2 | z | -0.6268 | 1.2801 | -0.6379 | 0.2033 | 0.6604 | 0.3765 |
| Cu3 | x | -0.5282 | 0.6617 | -0.0053 | -0.8579 | -0.0545 | -0.0803 |
| Cu3 | y | -0.7960 | -0.2736 | -0.3074 | 0.6002 | -0.8885 | 0.5072 |
| Cu3 | z | -0.1776 | 0.1259 | 2.5204 | -0.4703 | -0.8433 | 0.3485 |
| Cu4 | x | 0.1736 | 1.4645 | -0.2454 | 0.9522 | 0.1515 | -0.4346 |
| Cu4 | y | -0.5177 | 1.4356 | 0.6474 | -0.7965 | -0.4324 | 1.1457 |
| Cu4 | z | 0.2758 | -0.0858 | -0.4703 | 0.8371 | -0.3661 | 1.1696 |
| Ag1 | x | -1.6151 | -0.9315 | 0.6206 | 0.7085 | -0.1071 | 1.1029 |
| Ag1 | y | 2.2192 | 1.8899 | 1.1477 | -0.8951 | 1.2198 | -1.2720 |
| Ag1 | z | 1.0466 | 0.5349 | 1.1656 | 0.1516 | 0.7814 | -0.0599 |
| Ag2 | x | -0.1660 | 0.3388 | -0.3259 | -0.1066 | 0.1701 | 0.5386 |
| Ag2 | y | 1.4850 | -0.2598 | 0.3435 | 0.2175 | -0.6817 | 0.0438 |
| Ag2 | z | -0.2940 | 0.2870 | -0.2026 | 0.2519 | 0.2303 | -0.2288 |

Summing over the atoms with a mode's eigenvector, over the roots of the masses, gives its Raman tensor, in Å²/√amu. A degenerate mode has one for each partner.

| cm⁻¹ | Symmetry | xx | yy | zz | yz | xz | xy |
| --- | --- | --- | --- | --- | --- | --- | --- |
| 31.1 | A | 0.116 | 0.001 | 0.052 | 0.004 | 0.104 | 0.022 |
| 36.5 | A | 0.025 | -0.044 | -0.082 | -0.105 | 0.038 | -0.075 |
| 39.5 | A | -0.116 | -0.364 | 0.007 | 0.084 | -0.038 | 0.090 |
| 43.3 | A | -0.069 | -0.009 | 0.013 | -0.053 | -0.062 | 0.060 |
| 45.4 | A | 0.027 | -0.063 | -0.203 | 0.135 | 0.093 | -0.081 |
| 47.0 | A | 0.111 | 0.121 | 0.008 | 0.031 | 0.045 | -0.190 |
| 48.2 | A | -0.046 | -0.033 | 0.106 | -0.058 | -0.032 | -0.009 |
| 50.3 | A | 0.045 | -0.011 | -0.070 | 0.036 | 0.038 | 0.001 |
| 53.9 | A | 0.028 | 0.009 | 0.019 | -0.025 | -0.027 | -0.030 |
| 55.5 | A | 0.151 | 0.108 | 0.242 | 0.034 | 0.045 | -0.005 |
| 56.5 | A | -0.109 | 0.029 | 0.034 | 0.006 | 0.029 | -0.014 |
| 61.6 | A | -0.004 | -0.026 | 0.072 | -0.020 | 0.015 | 0.055 |
| 62.8 | A | -0.011 | -0.100 | 0.076 | -0.038 | -0.064 | 0.128 |
| 64.1 | A | 0.071 | 0.022 | 0.137 | 0.059 | 0.080 | 0.004 |
| 64.9 | A | -0.053 | 0.099 | 0.100 | 0.043 | 0.028 | -0.011 |
| 66.2 | A | 0.030 | 0.163 | 0.075 | 0.011 | 0.001 | 0.037 |
| 68.2 | A | -0.017 | -0.091 | 0.031 | -0.020 | 0.055 | -0.068 |
| 73.9 | A | 0.008 | 0.042 | 0.022 | 0.013 | 0.029 | -0.019 |
| 74.8 | A | -0.024 | -0.014 | -0.155 | -0.069 | 0.036 | 0.046 |
| 76.9 | A | 0.041 | 0.059 | -0.093 | -0.044 | 0.008 | -0.013 |
| 78.9 | A | 0.014 | 0.119 | -0.072 | -0.005 | -0.038 | -0.146 |
| 80.9 | A | 0.092 | -0.046 | -0.019 | -0.003 | -0.119 | 0.140 |
| 83.1 | A | -0.098 | 0.015 | 0.077 | -0.031 | -0.046 | 0.028 |
| 84.6 | A | -0.021 | -0.003 | -0.128 | -0.178 | -0.137 | 0.156 |
| 86.1 | A | 0.146 | 0.014 | -0.122 | 0.059 | 0.105 | -0.089 |
| 90.6 | A | 0.018 | -0.045 | 0.091 | 0.028 | 0.137 | 0.031 |
| 92.8 | A | 0.021 | -0.087 | -0.089 | 0.102 | -0.015 | 0.041 |
| 93.6 | A | 0.078 | 0.007 | -0.101 | 0.034 | -0.101 | 0.086 |
| 93.9 | A | 0.169 | 0.130 | 0.093 | 0.046 | -0.006 | -0.185 |
| 95.8 | A | -0.006 | 0.059 | 0.048 | 0.013 | 0.068 | -0.057 |
| 96.3 | A | -0.091 | 0.164 | -0.015 | -0.054 | -0.067 | 0.013 |
| 97.7 | A | 0.057 | -0.006 | -0.006 | -0.122 | 0.171 | 0.143 |
| 101.6 | A | 0.141 | -0.019 | -0.079 | 0.128 | -0.100 | -0.074 |
| 101.8 | A | -0.016 | -0.176 | -0.093 | 0.027 | 0.034 | -0.005 |
| 103.4 | A | 0.020 | 0.077 | 0.135 | -0.023 | 0.053 | 0.015 |
| 104.7 | A | 0.018 | 0.045 | 0.091 | -0.066 | -0.070 | 0.188 |
| 106.2 | A | 0.006 | -0.065 | 0.035 | -0.066 | 0.016 | -0.010 |
| 107.0 | A | -0.128 | 0.025 | 0.012 | -0.096 | 0.017 | 0.052 |
| 110.1 | A | -0.099 | 0.001 | -0.158 | -0.082 | -0.060 | -0.075 |
| 110.5 | A | 0.107 | -0.003 | 0.004 | -0.074 | -0.059 | 0.041 |
| 112.3 | A | 0.011 | 0.093 | 0.053 | -0.028 | 0.133 | 0.152 |
| 114.3 | A | 0.091 | -0.131 | -0.054 | -0.130 | -0.021 | 0.013 |
| 114.7 | A | -0.132 | -0.065 | -0.042 | -0.185 | 0.067 | 0.103 |
| 116.4 | A | -0.105 | -0.146 | -0.054 | -0.037 | -0.010 | 0.053 |
| 117.4 | A | -0.022 | 0.041 | -0.116 | 0.105 | 0.053 | -0.026 |
| 121.4 | A | 0.088 | 0.158 | -0.215 | -0.079 | -0.120 | -0.080 |
| 123.0 | A | -0.071 | 0.036 | -0.147 | -0.039 | 0.164 | -0.030 |
| 125.0 | A | -0.140 | 0.089 | -0.043 | 0.065 | 0.000 | 0.057 |
| 125.7 | A | -0.081 | 0.116 | -0.080 | -0.050 | 0.044 | -0.012 |
| 127.5 | A | 0.174 | -0.033 | 0.151 | -0.072 | -0.023 | 0.096 |
| 127.8 | A | 0.035 | 0.085 | 0.210 | 0.053 | 0.056 | -0.064 |
| 129.4 | A | 0.037 | 0.050 | 0.127 | -0.055 | 0.046 | 0.065 |
| 130.3 | A | 0.024 | -0.031 | -0.009 | 0.039 | -0.237 | -0.037 |
| 131.6 | A | -0.072 | 0.179 | -0.266 | -0.050 | -0.021 | 0.039 |
| 133.2 | A | -0.121 | -0.081 | -0.172 | -0.101 | -0.066 | 0.005 |
| 133.8 | A | -0.036 | -0.103 | -0.054 | -0.004 | 0.067 | 0.133 |
| 134.5 | A | 0.091 | 0.058 | -0.005 | 0.078 | -0.119 | -0.037 |
| 136.9 | A | 0.009 | 0.218 | 0.066 | -0.030 | 0.062 | 0.036 |
| 138.7 | A | -0.048 | -0.217 | 0.033 | -0.125 | -0.006 | 0.125 |
| 140.9 | A | -0.050 | -0.028 | -0.159 | -0.160 | 0.028 | 0.034 |
| 142.1 | A | 0.045 | -0.006 | -0.096 | -0.028 | 0.051 | -0.019 |
| 143.4 | A | 0.060 | 0.236 | 0.223 | 0.077 | -0.020 | -0.154 |
| 144.1 | A | -0.030 | -0.014 | 0.028 | -0.019 | -0.063 | -0.046 |
| 145.2 | A | 0.098 | -0.238 | 0.071 | -0.043 | -0.014 | -0.025 |
| 148.1 | A | 0.034 | -0.077 | -0.075 | -0.009 | 0.005 | -0.108 |
| 150.3 | A | 0.084 | -0.155 | -0.067 | 0.009 | -0.073 | 0.034 |
| 150.9 | A | -0.020 | -0.064 | -0.123 | 0.015 | -0.033 | 0.031 |
| 151.5 | A | -0.138 | -0.108 | -0.055 | 0.076 | -0.014 | 0.003 |
| 153.8 | A | 0.035 | 0.059 | 0.033 | -0.083 | -0.018 | 0.020 |
| 155.0 | A | 0.027 | -0.138 | -0.044 | 0.151 | 0.022 | -0.054 |
| 155.8 | A | -0.068 | 0.119 | -0.185 | -0.004 | -0.129 | 0.021 |
| 156.8 | A | -0.024 | -0.029 | 0.010 | -0.056 | 0.045 | 0.002 |
| 157.6 | A | 0.085 | -0.031 | 0.061 | -0.030 | 0.014 | 0.046 |
| 159.7 | A | -0.080 | -0.011 | -0.008 | 0.004 | 0.065 | -0.008 |
| 161.0 | A | 0.037 | -0.197 | 0.076 | -0.064 | 0.122 | -0.008 |
| 163.6 | A | -0.145 | -0.111 | -0.088 | -0.114 | -0.056 | 0.024 |
| 164.1 | A | -0.042 | 0.054 | -0.173 | -0.020 | -0.045 | 0.000 |
| 164.6 | A | -0.035 | 0.222 | 0.097 | -0.033 | -0.061 | -0.107 |
| 166.2 | A | -0.099 | -0.211 | -0.143 | -0.060 | 0.034 | 0.018 |
| 167.6 | A | 0.301 | -0.179 | -0.092 | -0.124 | 0.029 | -0.074 |
| 169.4 | A | -0.088 | 0.064 | -0.085 | -0.050 | -0.034 | 0.057 |
| 170.2 | A | 0.091 | -0.188 | -0.025 | -0.115 | -0.051 | 0.263 |
| 171.3 | A | -0.094 | 0.062 | 0.039 | 0.048 | -0.278 | -0.015 |
| 173.8 | A | 0.008 | -0.161 | 0.064 | 0.082 | -0.016 | 0.094 |
| 176.9 | A | 0.424 | 0.099 | 0.076 | -0.104 | 0.014 | -0.073 |
| 177.7 | A | 0.018 | -0.060 | -0.051 | -0.006 | 0.024 | -0.017 |
| 179.7 | A | 0.064 | 0.096 | -0.046 | -0.101 | 0.041 | 0.031 |
| 180.4 | A | -0.006 | -0.086 | -0.073 | -0.015 | 0.017 | 0.101 |
| 181.8 | A | 0.034 | 0.118 | -0.058 | -0.107 | -0.046 | -0.025 |
| 184.2 | A | 0.044 | -0.068 | -0.009 | 0.113 | 0.042 | -0.049 |
| 185.0 | A | 0.017 | 0.027 | 0.032 | 0.086 | -0.112 | -0.042 |
| 186.2 | A | -0.096 | -0.139 | -0.096 | -0.013 | -0.106 | 0.037 |
| 186.7 | A | 0.146 | 0.032 | 0.061 | -0.086 | 0.043 | -0.022 |
| 187.6 | A | -0.023 | 0.007 | -0.001 | 0.074 | -0.113 | -0.012 |
| 190.7 | A | -0.189 | -0.173 | -0.244 | -0.005 | -0.028 | 0.024 |
| 191.5 | A | 0.049 | 0.020 | -0.021 | 0.001 | -0.049 | -0.038 |
| 193.4 | A | -0.204 | 0.036 | -0.122 | 0.052 | -0.143 | 0.017 |
| 195.2 | A | -0.102 | -0.083 | -0.119 | 0.044 | 0.109 | -0.050 |
| 196.4 | A | 0.173 | 0.065 | 0.131 | -0.057 | 0.147 | 0.042 |
| 197.1 | A | -0.013 | 0.046 | -0.011 | -0.084 | 0.003 | 0.012 |
| 199.3 | A | -0.054 | -0.155 | -0.065 | -0.069 | 0.028 | 0.119 |
| 201.3 | A | 0.092 | 0.012 | 0.107 | -0.053 | -0.023 | 0.089 |
| 202.1 | A | 0.044 | -0.198 | -0.091 | -0.062 | -0.021 | 0.084 |
| 204.3 | A | -0.198 | 0.003 | -0.090 | 0.115 | 0.080 | -0.095 |
| 205.6 | A | -0.094 | 0.054 | 0.008 | 0.022 | -0.136 | 0.048 |
| 207.4 | A | -0.102 | 0.011 | 0.004 | -0.101 | -0.022 | -0.195 |
| 207.9 | A | -0.072 | -0.019 | -0.121 | 0.047 | -0.105 | 0.011 |
| 210.8 | A | -0.221 | 0.023 | -0.049 | 0.076 | -0.063 | 0.072 |
| 211.9 | A | -0.163 | -0.028 | -0.057 | -0.021 | -0.077 | -0.049 |
| 212.6 | A | -0.257 | -0.228 | -0.178 | 0.075 | 0.083 | 0.134 |
| 213.5 | A | 0.094 | 0.135 | 0.073 | 0.061 | 0.038 | -0.001 |
| 215.3 | A | -0.152 | 0.095 | -0.063 | 0.100 | -0.043 | -0.066 |
| 217.2 | A | 0.193 | -0.015 | 0.065 | 0.017 | -0.202 | 0.124 |
| 218.9 | A | -0.019 | 0.213 | 0.098 | -0.146 | 0.073 | 0.004 |
| 220.4 | A | -0.251 | 0.140 | -0.018 | 0.034 | -0.017 | -0.002 |
| 221.1 | A | -0.071 | -0.049 | 0.111 | -0.028 | 0.046 | 0.002 |
| 222.2 | A | -0.045 | 0.079 | 0.001 | -0.045 | -0.033 | 0.032 |
| 225.3 | A | 0.107 | -0.007 | -0.193 | -0.020 | -0.035 | 0.012 |
| 225.9 | A | -0.209 | -0.122 | -0.011 | -0.144 | 0.099 | -0.094 |
| 227.5 | A | -0.132 | 0.055 | -0.027 | 0.194 | -0.046 | -0.078 |
| 229.0 | A | 0.076 | -0.157 | 0.124 | -0.047 | -0.080 | -0.011 |
| 231.4 | A | -0.025 | 0.043 | -0.251 | -0.068 | -0.086 | -0.093 |
| 231.8 | A | 0.282 | -0.059 | 0.135 | -0.031 | -0.206 | 0.053 |
| 233.1 | A | 0.056 | -0.014 | 0.107 | 0.179 | 0.027 | 0.006 |
| 235.8 | A | 0.004 | 0.195 | 0.009 | 0.018 | 0.155 | -0.008 |
| 236.5 | A | 0.235 | 0.261 | 0.402 | -0.229 | -0.037 | 0.093 |
| 242.2 | A | 0.159 | 0.251 | 0.228 | -0.050 | -0.291 | 0.059 |
| 243.1 | A | -0.251 | -0.424 | -0.294 | 0.229 | 0.315 | -0.146 |
| 245.9 | A | -0.223 | 0.078 | -0.275 | -0.047 | 0.040 | -0.023 |
| 249.7 | A | 0.116 | 0.065 | 0.435 | -0.105 | 0.040 | 0.187 |
| 266.2 | A | 0.016 | -0.084 | -0.090 | -0.122 | -0.121 | 0.117 |
| 272.5 | A | -0.021 | -0.165 | -0.117 | -0.100 | -0.077 | -0.040 |
| 273.9 | A | 0.257 | 0.118 | 0.317 | -0.006 | 0.224 | 0.003 |
| 277.5 | A | 0.049 | 0.201 | 0.045 | 0.018 | 0.108 | 0.160 |
| 285.7 | A | 0.122 | 0.059 | 0.290 | 0.054 | 0.168 | 0.112 |
| 286.8 | A | -0.146 | -0.132 | -0.074 | 0.200 | 0.035 | -0.101 |
| 294.1 | A | -0.082 | 0.113 | 0.060 | -0.160 | -0.316 | 0.147 |
| 305.2 | A | -0.081 | 0.150 | -0.071 | -0.182 | -0.285 | 0.005 |
| 313.9 | A | 0.165 | 0.194 | 0.036 | -0.072 | 0.157 | 0.015 |
| 319.6 | A | 0.034 | -0.047 | 0.167 | -0.020 | 0.072 | -0.136 |
| 325.3 | A | -0.088 | 0.026 | 0.043 | 0.034 | 0.019 | -0.021 |

## The lines of a powder

A powder sees only a tensor's mean a and its anisotropy γ, summed in squares over any partners. The activity, here for each primitive cell, is 45a² + 7γ², and the depolarisation ratio is 3γ²/(45a² + 4γ²), which is 0.75 unless the mode keeps the whole symmetry. For the strongest line, at 40 cm⁻¹ (A), a² = 0.0248 and γ² = 0.1572 Å⁴/amu, so 45a² + 7γ² = 2.22. A line's area is the activity times (ν₀ − ν)⁴ (n + 1)/ν, where ν₀ is the laser's 18,797 cm⁻¹ and n is the mode's occupation, here 4.788 at 300 K. These modes include polar ones. Light that is sent straight back makes a wave along its own path, whose field mixes those modes and moves some of their scattering to other frequencies. So the waves were found for 300 directions, and each one's scattering was shared among the modes that it is made of, with a weight of 1/(1 + (Δ/15 cm⁻¹)⁴) for its distance Δ from each. That usually lowers a polar line's activity, and mixing can raise it. The depolarisation ratios are those of the plain tensors. For this line the activity that is seen becomes 1.96. As the share of the light that is sent straight back, this line's is 21.3 × 10⁻⁹ per cm and steradian.

| cm⁻¹ | Symmetry | a² | γ² | Activity (Å⁴/amu) | Activity seen | Depolarisation | Area (strongest = 100) | Kinetic energy and motion |
| --- | --- | --- | --- | --- | --- | --- | --- | --- |
| 31.1 | A | 0.0032 | 0.0439 | 0.449 | 0.489 | 0.41 | 39.7 | Cu 85% |
| 36.5 | A | 0.0011 | 0.0627 | 0.490 | 0.533 | 0.62 | 31.7 | Cu 73%, Ag 18% |
| 39.5 | A | 0.0248 | 0.157 | 2.22 | 1.96 | 0.27 | 100.0 | Cu 43%, Ag 39% |
| 43.3 | A | 0.0005 | 0.0361 | 0.274 | 0.636 | 0.66 | 27.3 | Ag 50%, Cl 25%, Cu 19% |
| 45.4 | A | 0.0064 | 0.140 | 1.27 | 1.22 | 0.50 | 48.0 | Cu 61%, Ag 28% |
| 47.0 | A | 0.0064 | 0.128 | 1.19 | 0.911 | 0.48 | 33.4 | Cu 51%, Ag 34% |
| 48.2 | A | 0.0001 | 0.0350 | 0.248 | 0.270 | 0.73 | 9.5 | Ag 49%, Cu 36% |
| 50.3 | A | 0.0001 | 0.0180 | 0.133 | 0.220 | 0.69 | 7.1 | Cu 68% |
| 53.9 | A | 0.0003 | 0.0072 | 0.0659 | 0.102 | 0.49 | 2.9 | Ag 51%, Cl 28% |
| 55.5 | A | 0.0280 | 0.0237 | 1.42 | 1.15 | 0.05 | 30.7 | Cl 34%, Ag 31%, Cu 25% |
| 56.5 | A | 0.0002 | 0.0231 | 0.173 | 0.372 | 0.67 | 9.7 | Ag 42%, Cu 29%, Cl 24% |
| 61.6 | A | 0.0002 | 0.0187 | 0.140 | 0.133 | 0.67 | 2.9 | Cu 42%, Cl 34%, Ag 16% |
| 62.8 | A | 0.0001 | 0.0893 | 0.631 | 0.622 | 0.74 | 13.2 | Cl 48%, Cu 38% |
| 64.1 | A | 0.0059 | 0.0395 | 0.542 | 0.515 | 0.28 | 10.5 | Cu 51%, Cl 27% |
| 64.9 | A | 0.0024 | 0.0316 | 0.327 | 0.379 | 0.41 | 7.6 | Cu 42%, Cl 41% |
| 66.2 | A | 0.0080 | 0.0181 | 0.485 | 0.458 | 0.13 | 8.8 | Cl 44%, Cu 31% |
| 68.2 | A | 0.0007 | 0.0355 | 0.278 | 0.291 | 0.62 | 5.3 | Cl 49%, Cu 27% |
| 73.9 | A | 0.0006 | 0.0050 | 0.0612 | 0.137 | 0.32 | 2.2 | Cl 43%, Cu 32% |
| 74.8 | A | 0.0042 | 0.0431 | 0.489 | 0.388 | 0.36 | 6.0 | Cu 55%, Cl 27% |
| 76.9 | A | 0 | 0.0274 | 0.192 | 0.229 | 0.75 | 3.3 | Cl 53%, Cu 19%, Na 18% |
| 78.9 | A | 0.0004 | 0.0955 | 0.687 | 0.662 | 0.71 | 9.2 | Cl 73%, Na 15% |
| 80.9 | A | 0.0001 | 0.117 | 0.823 | 0.785 | 0.74 | 10.4 | Cl 63%, Na 29% |
| 83.1 | A | 0 | 0.0353 | 0.247 | 0.245 | 0.75 | 3.1 | Cl 65%, Na 25% |
| 84.6 | A | 0.0026 | 0.237 | 1.78 | 1.73 | 0.67 | 21.1 | Cl 66%, Na 28% |
| 86.1 | A | 0.0002 | 0.121 | 0.854 | 0.899 | 0.74 | 10.7 | Cl 70%, Na 25% |
| 90.6 | A | 0.0005 | 0.0750 | 0.545 | 0.553 | 0.70 | 6.0 | Cl 66%, Na 26% |
| 92.8 | A | 0.0027 | 0.0491 | 0.465 | 0.529 | 0.46 | 5.5 | Cl 58%, Na 29% |
| 93.6 | A | 0 | 0.0803 | 0.563 | 0.580 | 0.75 | 5.9 | Cl 62%, Na 31% |
| 93.9 | A | 0.0171 | 0.113 | 1.56 | 1.38 | 0.28 | 14.0 | Cl 72%, Na 18% |
| 95.8 | A | 0.0011 | 0.0280 | 0.246 | 0.596 | 0.52 | 5.8 | Cl 67%, Na 19% |
| 96.3 | A | 0.0004 | 0.0745 | 0.539 | 0.501 | 0.71 | 4.8 | Cl 62%, Na 32% |
| 97.7 | A | 0.0002 | 0.197 | 1.39 | 1.28 | 0.74 | 12.0 | Cl 68%, Na 23% |
| 101.6 | A | 0.0002 | 0.135 | 0.953 | 0.865 | 0.74 | 7.6 | Cl 64%, Na 27% |
| 101.8 | A | 0.0090 | 0.0248 | 0.580 | 0.566 | 0.15 | 5.0 | Cl 65%, Na 28% |
| 103.4 | A | 0.0060 | 0.0204 | 0.412 | 0.425 | 0.17 | 3.6 | Cl 64%, Na 23% |
| 104.7 | A | 0.0026 | 0.138 | 1.08 | 1.02 | 0.62 | 8.5 | Cl 71%, Na 21% |
| 106.2 | A | 0.0001 | 0.0220 | 0.157 | 0.234 | 0.73 | 1.9 | Cl 64%, Na 29% |
| 107.0 | A | 0.0009 | 0.0585 | 0.451 | 0.414 | 0.64 | 3.3 | Cl 67%, Na 24% |
| 110.1 | A | 0.0073 | 0.0674 | 0.798 | 0.758 | 0.34 | 5.8 | Cl 61%, Na 32% |
| 110.5 | A | 0.0013 | 0.0434 | 0.363 | 0.409 | 0.56 | 3.1 | Cl 70%, Na 22% |
| 112.3 | A | 0.0028 | 0.130 | 1.03 | 1.01 | 0.61 | 7.4 | Cl 65%, Na 30% |
| 114.3 | A | 0.0010 | 0.0904 | 0.676 | 0.961 | 0.67 | 6.8 | Cl 70%, Na 20% |
| 114.7 | A | 0.0063 | 0.155 | 1.37 | 1.16 | 0.51 | 8.2 | Cl 66%, Na 27% |
| 116.4 | A | 0.0104 | 0.0192 | 0.602 | 0.533 | 0.11 | 3.7 | Cl 65%, Na 28% |
| 117.4 | A | 0.0010 | 0.0626 | 0.485 | 0.585 | 0.63 | 4.0 | Cl 68%, Na 26% |
| 121.4 | A | 0.0001 | 0.199 | 1.40 | 1.13 | 0.75 | 7.2 | Cl 73%, Na 21% |
| 123.0 | A | 0.0037 | 0.113 | 0.960 | 0.992 | 0.55 | 6.2 | Cl 65%, Na 23% |
| 125.0 | A | 0.0010 | 0.0617 | 0.475 | 0.516 | 0.64 | 3.1 | Cl 63%, Na 31% |
| 125.7 | A | 0.0002 | 0.0521 | 0.375 | 0.395 | 0.71 | 2.4 | Cl 59%, Na 36% |
| 127.5 | A | 0.0095 | 0.0834 | 1.01 | 1.03 | 0.33 | 6.1 | Cl 65%, Na 29% |
| 127.8 | A | 0.0121 | 0.0549 | 0.927 | 0.996 | 0.22 | 5.8 | Cl 65%, Na 30% |
| 129.4 | A | 0.0050 | 0.0349 | 0.471 | 0.451 | 0.29 | 2.6 | Cl 70%, Na 25% |
| 130.3 | A | 0 | 0.179 | 1.25 | 1.26 | 0.75 | 7.1 | Cl 64%, Na 30% |
| 131.6 | A | 0.0028 | 0.163 | 1.26 | 1.24 | 0.63 | 6.9 | Cl 74%, Na 21% |
| 133.2 | A | 0.0155 | 0.0500 | 1.05 | 1.02 | 0.17 | 5.5 | Cl 64%, Na 32% |
| 133.8 | A | 0.0042 | 0.0704 | 0.679 | 0.487 | 0.45 | 2.6 | Cl 61%, Na 34% |
| 134.5 | A | 0.0023 | 0.0721 | 0.609 | 0.584 | 0.55 | 3.1 | Cl 62%, Na 26% |
| 136.9 | A | 0.0095 | 0.0532 | 0.801 | 0.774 | 0.25 | 4.0 | Cl 56%, Na 37% |
| 138.7 | A | 0.0060 | 0.142 | 1.27 | 1.31 | 0.51 | 6.6 | Cl 61%, Na 33% |
| 140.9 | A | 0.0062 | 0.0976 | 0.963 | 0.962 | 0.44 | 4.7 | Cl 64%, Na 30% |
| 142.1 | A | 0.0004 | 0.0265 | 0.202 | 0.248 | 0.65 | 1.2 | Cl 54%, Na 37% |
| 143.4 | A | 0.0299 | 0.119 | 2.18 | 1.95 | 0.20 | 9.4 | Cl 65%, Na 31% |
| 144.1 | A | 0 | 0.0219 | 0.155 | 0.467 | 0.74 | 2.2 | Cl 62%, Na 30% |
| 145.2 | A | 0.0005 | 0.113 | 0.813 | 0.626 | 0.71 | 2.9 | Cl 61%, Na 31% |
| 148.1 | A | 0.0016 | 0.0473 | 0.402 | 0.415 | 0.55 | 1.9 | Cl 65%, Na 31% |
| 150.3 | A | 0.0021 | 0.0635 | 0.540 | 0.499 | 0.55 | 2.2 | Cl 51%, Na 43% |
| 150.9 | A | 0.0048 | 0.0148 | 0.319 | 0.323 | 0.16 | 1.4 | Cl 58%, Na 36% |
| 151.5 | A | 0.0101 | 0.0233 | 0.615 | 0.625 | 0.13 | 2.7 | Cl 65%, Na 32% |
| 153.8 | A | 0.0018 | 0.0236 | 0.245 | 0.347 | 0.41 | 1.5 | Cl 46%, Na 35%, Li 18% |
| 155.0 | A | 0.0027 | 0.0991 | 0.814 | 0.777 | 0.58 | 3.3 | Cl 65%, Na 31% |
| 155.8 | A | 0.0020 | 0.122 | 0.943 | 0.860 | 0.63 | 3.6 | Cl 59%, Na 35% |
| 156.8 | A | 0.0002 | 0.0171 | 0.128 | 0.212 | 0.66 | 0.9 | Cl 56%, Na 36% |
| 157.6 | A | 0.0015 | 0.0207 | 0.211 | 0.278 | 0.42 | 1.1 | Cl 51%, Na 44% |
| 159.7 | A | 0.0011 | 0.0180 | 0.175 | 0.419 | 0.44 | 1.7 | Cl 55%, Na 28% |
| 161.0 | A | 0.0008 | 0.123 | 0.893 | 0.756 | 0.70 | 3.0 | Cl 49%, Na 39% |
| 163.6 | A | 0.0131 | 0.0525 | 0.957 | 0.952 | 0.20 | 3.6 | Cl 54%, Na 28%, Li 17% |
| 164.1 | A | 0.0029 | 0.0464 | 0.455 | 0.770 | 0.44 | 2.9 | Cl 62%, Na 30% |
| 164.6 | A | 0.0090 | 0.0979 | 1.09 | 0.918 | 0.37 | 3.5 | Na 47%, Cl 45% |
| 166.2 | A | 0.0227 | 0.0246 | 1.19 | 1.12 | 0.07 | 4.2 | Cl 53%, Na 35% |
| 167.6 | A | 0.0001 | 0.262 | 1.84 | 1.39 | 0.75 | 5.1 | Cl 63%, Na 28% |
| 169.4 | A | 0.0013 | 0.0438 | 0.366 | 0.440 | 0.56 | 1.6 | Cl 60%, Na 32% |
| 170.2 | A | 0.0017 | 0.313 | 2.27 | 1.80 | 0.71 | 6.4 | Cl 56%, Na 32% |
| 171.3 | A | 0 | 0.260 | 1.82 | 1.49 | 0.75 | 5.3 | Cl 60%, Na 28% |
| 173.8 | A | 0.0009 | 0.0885 | 0.659 | 1.01 | 0.68 | 3.5 | Cl 53%, Na 41% |
| 176.9 | A | 0.0399 | 0.162 | 2.93 | 2.62 | 0.20 | 8.8 | Cl 66%, Na 25% |
| 177.7 | A | 0.0009 | 0.0083 | 0.100 | 0.704 | 0.33 | 2.3 | Cl 51%, Na 39% |
| 179.7 | A | 0.0014 | 0.0550 | 0.450 | 0.503 | 0.58 | 1.6 | Cl 55%, Na 28% |
| 180.4 | A | 0.0030 | 0.0374 | 0.398 | 0.466 | 0.39 | 1.5 | Cl 53%, Na 35% |
| 181.8 | A | 0.0010 | 0.0656 | 0.504 | 0.489 | 0.64 | 1.6 | Cl 45%, Na 42% |
| 184.2 | A | 0.0001 | 0.0606 | 0.429 | 0.456 | 0.73 | 1.4 | Cl 55%, Na 36% |
| 185.0 | A | 0.0006 | 0.0653 | 0.486 | 0.645 | 0.68 | 2.0 | Na 44%, Cl 43% |
| 186.2 | A | 0.0121 | 0.0403 | 0.829 | 0.872 | 0.17 | 2.7 | Cl 52%, Na 35% |
| 186.7 | A | 0.0063 | 0.0396 | 0.562 | 0.478 | 0.27 | 1.5 | Cl 61%, Na 32% |
| 187.6 | A | 0 | 0.0562 | 0.395 | 0.301 | 0.75 | 0.9 | Cl 48%, Na 43% |
| 190.7 | A | 0.0408 | 0.0081 | 1.89 | 1.34 | 0.01 | 4.0 | Cl 55%, Na 36% |
| 191.5 | A | 0.0002 | 0.0152 | 0.117 | 0.527 | 0.63 | 1.5 | Cl 50%, Na 39% |
| 193.4 | A | 0.0093 | 0.115 | 1.22 | 1.17 | 0.39 | 3.4 | Na 46%, Cl 45% |
| 195.2 | A | 0.0103 | 0.0498 | 0.812 | 0.975 | 0.23 | 2.8 | Cl 45%, Na 42% |
| 196.4 | A | 0.0151 | 0.0886 | 1.30 | 0.989 | 0.26 | 2.8 | Cl 54%, Na 36% |
| 197.1 | A | 0.0001 | 0.0250 | 0.178 | 0.480 | 0.73 | 1.3 | Cl 48%, Na 43% |
| 199.3 | A | 0.0083 | 0.0685 | 0.855 | 0.815 | 0.32 | 2.2 | Cl 49%, Na 43% |
| 201.3 | A | 0.0050 | 0.0412 | 0.513 | 0.700 | 0.32 | 1.9 | Cl 51%, Na 43% |
| 202.1 | A | 0.0067 | 0.0781 | 0.847 | 0.752 | 0.38 | 2.0 | Cl 54%, Na 41% |
| 204.3 | A | 0.0090 | 0.116 | 1.22 | 0.882 | 0.40 | 2.3 | Na 44%, Cl 37%, Li 18% |
| 205.6 | A | 0.0001 | 0.0808 | 0.571 | 0.775 | 0.74 | 2.0 | Cl 52%, Na 40% |
| 207.4 | A | 0.0009 | 0.158 | 1.14 | 1.08 | 0.71 | 2.8 | Cl 55%, Na 24%, Li 16% |
| 207.9 | A | 0.0050 | 0.0477 | 0.559 | 0.801 | 0.34 | 2.1 | Cl 46%, Na 40% |
| 210.8 | A | 0.0068 | 0.0920 | 0.950 | 1.02 | 0.41 | 2.6 | Na 43%, Cl 41%, Li 15% |
| 211.9 | A | 0.0069 | 0.0418 | 0.601 | 1.16 | 0.26 | 2.9 | Na 45%, Cl 37%, Li 17% |
| 212.6 | A | 0.0489 | 0.0960 | 2.87 | 1.90 | 0.11 | 4.7 | Cl 47%, Na 44% |
| 213.5 | A | 0.0101 | 0.0184 | 0.585 | 0.742 | 0.10 | 1.8 | Cl 50%, Na 42% |
| 215.3 | A | 0.0016 | 0.0955 | 0.740 | 0.765 | 0.63 | 1.9 | Cl 42%, Na 37%, Li 20% |
| 217.2 | A | 0.0066 | 0.202 | 1.71 | 1.53 | 0.55 | 3.7 | Cl 48%, Na 36% |
| 218.9 | A | 0.0094 | 0.120 | 1.27 | 1.23 | 0.40 | 2.9 | Na 45%, Cl 44% |
| 220.4 | A | 0.0019 | 0.120 | 0.924 | 0.709 | 0.64 | 1.7 | Cl 46%, Na 45% |
| 221.1 | A | 0 | 0.0384 | 0.269 | 0.531 | 0.75 | 1.2 | Na 52%, Cl 41% |
| 222.2 | A | 0.0001 | 0.0243 | 0.176 | 0.476 | 0.71 | 1.1 | Na 51%, Cl 42% |
| 225.3 | A | 0.0010 | 0.0741 | 0.562 | 0.843 | 0.65 | 1.9 | Na 47%, Cl 44% |
| 225.9 | A | 0.0130 | 0.148 | 1.62 | 1.44 | 0.38 | 3.2 | Cl 57%, Na 37% |
| 227.5 | A | 0.0012 | 0.164 | 1.20 | 1.12 | 0.69 | 2.5 | Cl 60%, Na 35% |
| 229.0 | A | 0.0002 | 0.0939 | 0.667 | 0.888 | 0.73 | 2.0 | Na 45%, Cl 40% |
| 231.4 | A | 0.0060 | 0.133 | 1.20 | 1.15 | 0.50 | 2.5 | Li 45%, Cl 28%, Na 26% |
| 231.8 | A | 0.0142 | 0.227 | 2.23 | 1.85 | 0.44 | 4.0 | Cl 50%, Na 41% |
| 233.1 | A | 0.0025 | 0.110 | 0.883 | 1.03 | 0.60 | 2.2 | Na 48%, Cl 43% |
| 235.8 | A | 0.0048 | 0.109 | 0.978 | 1.79 | 0.50 | 3.8 | Cl 45%, Na 33%, Li 22% |
| 236.5 | A | 0.0896 | 0.211 | 5.51 | 3.57 | 0.13 | 7.4 | Cl 47%, Na 30%, Li 22% |
| 242.2 | A | 0.0453 | 0.278 | 3.98 | 4.15 | 0.27 | 8.3 | Cl 63%, Li 26% |
| 243.1 | A | 0.104 | 0.541 | 8.49 | 8.20 | 0.24 | 16.4 | Cl 75%, Li 15%; stretches Cu–Cl |
| 245.9 | A | 0.0195 | 0.122 | 1.73 | 2.29 | 0.27 | 4.5 | Na 45%, Cl 38%, Li 16% |
| 249.7 | A | 0.0421 | 0.263 | 3.74 | 3.02 | 0.27 | 5.8 | Li 40%, Cl 34%, Na 25% |
| 266.2 | A | 0.0028 | 0.140 | 1.10 | 1.03 | 0.61 | 1.8 | Li 42%, Cl 28%, Na 19% |
| 272.5 | A | 0.0102 | 0.0687 | 0.941 | 1.06 | 0.28 | 1.8 | Li 53%, Cl 27% |
| 273.9 | A | 0.0532 | 0.182 | 3.67 | 3.00 | 0.17 | 5.0 | Cl 42%, Li 26%, Cu 25%; stretches Cu–Cl out of phase |
| 277.5 | A | 0.0097 | 0.136 | 1.39 | 1.65 | 0.42 | 2.7 | Li 38%, Cl 37%, Cu 17% |
| 285.7 | A | 0.0247 | 0.173 | 2.32 | 1.77 | 0.29 | 2.7 | Li 79% |
| 286.8 | A | 0.0138 | 0.159 | 1.74 | 1.83 | 0.38 | 2.8 | Li 53%, Cl 29% |
| 294.1 | A | 0.0009 | 0.471 | 3.34 | 1.96 | 0.73 | 2.9 | Li 71%, Cl 15% |
| 305.2 | A | 0 | 0.393 | 2.75 | 2.96 | 0.75 | 4.2 | Li 81% |
| 313.9 | A | 0.0173 | 0.111 | 1.56 | 1.32 | 0.27 | 1.8 | Li 71%, Cl 16% |
| 319.6 | A | 0.0026 | 0.108 | 0.873 | 0.711 | 0.59 | 0.9 | Cl 42%, Cu 35%, Li 22%; stretches Cu–Cl out of phase |
| 325.3 | A | 0 | 0.0209 | 0.148 | 0.318 | 0.73 | 0.4 | Li 84% |

The Raman tensors are static ones, which hold for a laser well below the crystal's electronic transitions. On its k-mesh, r²SCAN+rVV10 gives a gap of 2.32 eV and a smallest direct gap of 2.36 eV. The r²SCAN run for the field gives a gap of 2.36 eV on its own mesh. HSE06 gives 3.65 eV, on the mesh of its run in a field. The laser's 2.33 eV lies within the range of these gaps, so the light may be absorbed, and the scattering may be resonant or nearly so.

These gaps are only a guide to where absorption starts, since semilocal functionals tend to make gaps too small, a k-mesh can miss the band edges, and excitons are left out. The modes' frequencies and symmetries don't depend on the laser, but the strengths are those of scattering far from resonance, and a spectrum measured with this laser may have different ones.

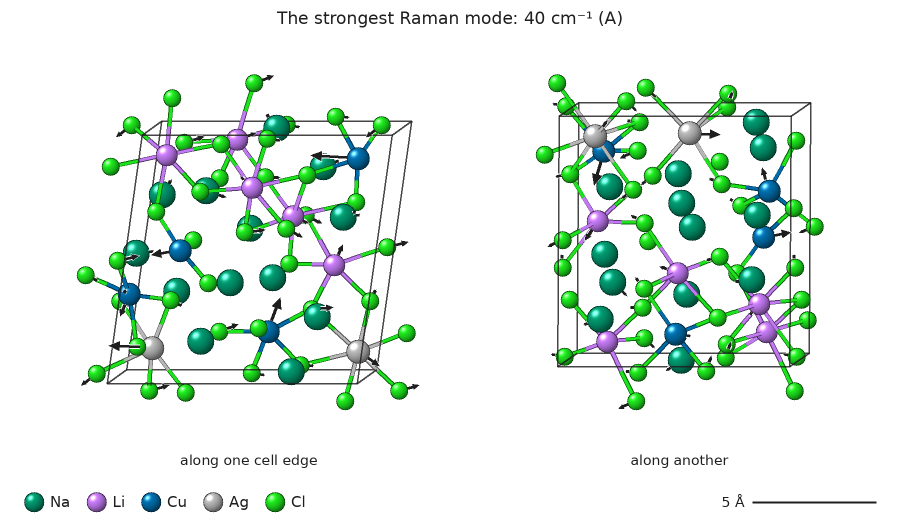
The strongest Raman mode of polymorph F3 of Na13Li5Cu4Ag2Cl24, at 40 cm⁻¹ (A). Its kinetic energy and motion: Cu 43%, Ag 39%. The arrows give the atoms' displacements, much enlarged and seen along two edges of the cell. Those under 15% of the largest are left out.

With each line a Lorentzian of 6 cm⁻¹, an assumed width, the spectrum's peaks are as follows, in % of the tallest.

| cm⁻¹ | Height |
| --- | --- |
| 32 | 44.9 |
| 40 | 100.0 |
| 45 | 87.3 |
| 56 | 43.9 |
| 64 | 34.8 |
| 85 | 32.9 |
| 94 | 33.6 |
| 102 | 25.3 |
| 114 | 24.6 |
| 130 | 24.3 |
| 143 | 18.3 |
| 151 | 12.0 |
| 155 | 12.5 |
| 170 | 17.2 |
| 177 | 14.5 |
| 186 | 10.3 |
| 195 | 10.7 |
| 212 | 12.5 |
| 236 | 14.2 |
| 243 | 20.8 |
| 267 | 3.0 |
| 274 | 6.0 |
| 286 | 4.8 |
| 294 | 3.1 |
| 305 | 3.5 |
| 314 | 2.0 |

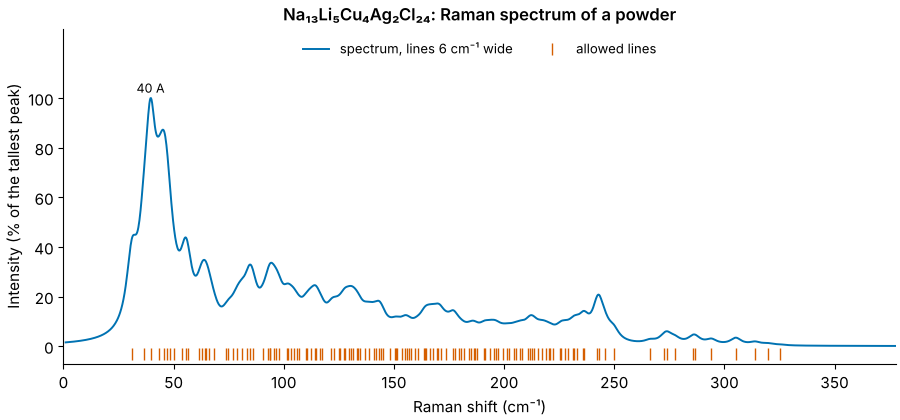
The Stokes Raman spectrum of a powder of polymorph F3 of Na13Li5Cu4Ag2Cl24, for a laser at 532 nm and 300 K, with resonance left out, with an assumed width of 6 cm⁻¹. The ticks mark every real line that symmetry allows.

## Error bars

The program's bound of 0.615 Å² is 24% of the largest slope, 2.59 Å². An area goes as a slope's square, so the strongest lines' areas are within about 48%, and weak lines' less well.

The error bars are numerical, and rounded up. They leave out the functional's own error, which is usually the larger, and all effects of temperature.

```
Our DFT code, r²SCAN, the Raman tensors by third-order perturbation theory: 48 atoms (P1 at rest), 3×3×3 k-points, 500 eV, 10.9 min on one NVIDIA GB200 GPU
```

## Limits

The polarisability is the static one. Widths are assumed, and overtones and longitudinal lines are left out.
